# Growing a film: the amorphous limit and substrates: Sr2Eu2MnMo12Pb7O36, polymorph F3

The nominal charges in Sr2Eu2MnMo12Pb7O36 are Sr +2, Eu +2, Mn +2, Mo +4, Pb +2 and O -2.

Five copies of S1, of 120 atoms each, were melted in the learned potential at 3200 K, which is superheated and no melting point, and held there for 8 ps. Each liquid was relaxed as it stood, and also cooled from 2400 to 640 K at 55 K/ps and then relaxed.

To melt it, the crystal was expanded and heated in steps. The slowest element's mean square displacement in each step, as the median of the five, and then in each held liquid over its second half:
```
1200 K  0.14 Å²
1600 K  0.28 Å²
2000 K  0.79 Å²
2500 K  2.35 Å²
3200 K  6.52 Å²
in the liquids: 8.8 6.7 6.0 14.4 5.6 Å²
```

Energies in meV/atom at 0 K. Strongest Bragg peak (S1 has 0.95; above 0.5 not counted as a glass). Share of the nominal anions bonded to another one.
```
melt  quench   E - E(S1)  V/V(S1)  Bragg peak  paired anions
   1  at once     +206.1     1.18        0.15           0.00
   2  at once     +229.9     1.28        0.16           0.00
   3  at once     +217.1     1.22        0.11           0.00
   4  at once     +182.5     1.20        0.15           0.00
   5  at once     +187.4     1.20        0.15           0.00
   1  cooled      +129.5     1.25        0.14           0.00
   2  cooled      +136.5     1.28        0.15           0.00
   3  cooled      +116.3     1.26        0.26           0.00
   4  cooled      +125.1     1.28        0.18           0.00
   5  cooled      +107.7     1.35        0.25           0.00
at once: 5 glasses, lowest +182.5, mean +204.6, standard deviation 19.9
cooled: 5 glasses, lowest +107.7, mean +123.0, standard deviation 11.3
```

The samples are small and were cooled in picoseconds, so a real amorphous film would lie lower, and the limit is an upper bound. The standard deviation is between melts, and leaves out the error of the potential. Only lattices were compared, with nothing calculated of the interface or of reactions at it. Matches in large cells often arise by chance. The potential's own check rates its energies of these glasses as unusually uncertain.

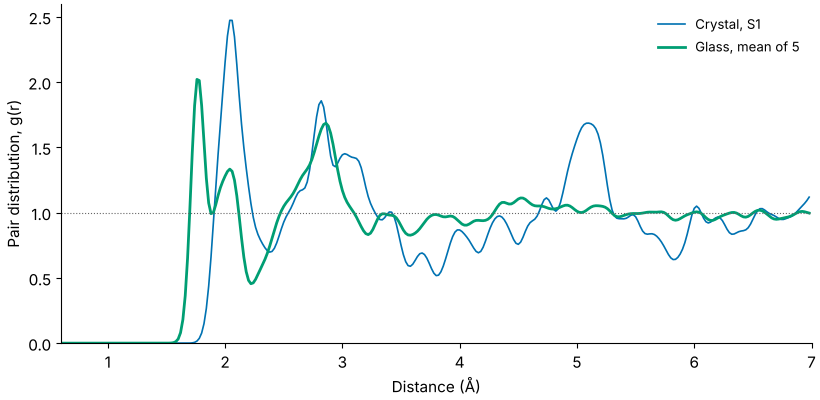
The pair distribution of all atoms in S1 and in the cooled glasses, broadened by 0.05 Å.

Each close polymorph's matches follow. Planes are indexed in the conventional cell on the first line, and a positive strain stretches the film.

```
F3: Cm, a b c 12.619 22.973 5.809, angles 90.0 117.5 90.0, from DFT, at this ordering's positions with shared sites taken as one
substrate  face        film plane  cells, film:substrate  area (Å²)  film's strains (%)
MgAl2O4    (0 0 1)     (0 1 0)                       1:2       65.0  +1.85 -1.84
Ge         (0 0 1)     (0 1 0)                       1:4       63.9  +0.99 -2.67
GaAs       (0 0 1)     (0 1 0)                       1:4       63.8  +0.91 -2.75
TiO2       (1 1 0)     (1 1 0)                       1:4       76.5  +1.61 +1.44
MgO        (1 1 0)     (1 1 0)                       1:6       74.4  +1.92 -1.71
Au         (1 1 1)     (1 3 0)                      1:16      116.6  -0.11 -1.21
substrates that match: 6 of 29
```

```
F4: P-4m2, a b c 7.953 7.953 11.934, angles 90.0 90.0 90.0, from DFT, at this ordering's positions with shared sites taken as one
substrate  face        film plane  cells, film:substrate  area (Å²)  film's strains (%)
LiF        (0 0 1)     (0 0 1)                       1:8       63.3  +0.01 +0.01
KTaO3      (0 0 1)     (0 0 1)                       1:4       63.4  +0.13 +0.13
GaAs       (0 0 1)     (0 0 1)                       1:4       63.8  +0.45 +0.45
Ge         (0 0 1)     (0 0 1)                       1:4       63.9  +0.54 +0.54
NaCl       (0 0 1)     (0 0 1)                       1:4       61.6  -1.29 -1.29
substrates that match: 9 of 29, the first 6 shown
```

```
F1: P1, a b c 7.702 9.087 12.472, angles 76.0 86.8 67.0, from DFT, at this ordering's positions with shared sites taken as one
substrate  face        film plane  cells, film:substrate  area (Å²)  film's strains (%)
Cu         (1 1 1)     (1 0 0)                      1:20      109.8  +1.90 -1.99
MgO        (0 0 1)     (1 0 0)                      1:12      105.2  -2.13 -2.27
Al2O3      (0 0 0 1)   (1 1 0)                       1:6      117.2  +1.70 +0.75
CdTe       (1 1 1)     (1 1 0)                       1:6      110.6  -1.23 -2.15
substrates that match: 4 of 29
```

```
S1396: P1, a b c 7.993 9.756 11.286, angles 73.2 90.0 65.9, from DFT
substrate  face        film plane  cells, film:substrate  area (Å²)  film's strains (%)
KTaO3      (1 1 0)     (0 1 0)                       1:4       89.7  -0.21 -0.37
SrTiO3     (1 1 0)     (0 1 0)                       1:4       85.9  -2.34 -2.49
GaAs       (1 1 0)     (0 1 0)                       1:4       90.3  +0.11 -0.05
CdTe       (1 1 0)     (0 1 0)                       1:3       90.3  +0.11 -0.05
Ge         (1 1 0)     (0 1 0)                       1:4       90.4  +0.20 +0.04
LiF        (0 0 1)     (0 1 1)                      1:12       94.9  -0.27 -0.52
substrates that match: 10 of 29, the first 6 shown
```

```
S467: P1, a b c 7.738 9.119 12.343, angles 76.3 85.5 67.4, from DFT
substrate  face        film plane  cells, film:substrate  area (Å²)  film's strains (%)
Cu         (1 1 1)     (0 1 1)                      1:18       98.8  -1.28 -2.42
MgO        (0 0 1)     (1 0 0)                      1:12      105.2  -1.10 -2.74
Al2O3      (0 0 0 1)   (1 1 0)                       1:6      117.2  +2.47 -0.29
substrates that match: 3 of 29
```

```
S414: P1, a b c 7.726 9.029 12.802, angles 76.2 80.7 67.0, from DFT
substrate  face        film plane  cells, film:substrate  area (Å²)  film's strains (%)
MgO        (1 1 0)     (1 0 0)                       1:9      111.5  +1.04 -1.65
Cu         (1 1 1)     (1 0 0)                      1:21      115.3  +2.20 +0.50
substrates that match: 2 of 29
```

```
F2: P1, a b c 8.360 8.809 12.538, angles 73.0 88.9 71.0, from DFT, at this ordering's positions with shared sites taken as one
substrate  face        film plane  cells, film:substrate  area (Å²)  film's strains (%)
LiF        (0 0 1)     (0 0 1)                       1:9       71.2  +1.68 +0.55
MgO        (0 0 1)     (0 1 0)                      1:12      105.2  +1.11 -0.75
InP        (0 0 1)     (0 1 0)                       1:6      104.0  +0.53 -1.33
ZnO        (0 0 0 1)   (0 1 1)                      1:12      108.5  +2.56 -1.03
substrates that match: 4 of 29
```

Those substrates' conventional cells, in Å, as relaxed in r²SCAN+rVV10:
```
MgAl2O4  Fd-3m     8.064 8.064 8.064
Ge       Fd-3m     5.654 5.654 5.654
GaAs     F-43m     5.649 5.649 5.649
TiO2     P4_2/mnm  4.583 4.583 2.951
MgO      Fm-3m     4.187 4.187 4.187
Au       Fm-3m     4.103 4.103 4.103
LiF      Fm-3m     3.977 3.977 3.977
KTaO3    Pm-3m     3.982 3.982 3.982
NaCl     Fm-3m     5.551 5.551 5.551
Cu       Fm-3m     3.561 3.561 3.561
Al2O3    R-3c      4.750 4.750 12.962
CdTe     F-43m     6.523 6.523 6.523
SrTiO3   Pm-3m     3.897 3.897 3.897
InP      F-43m     5.887 5.887 5.887
ZnO      P6_3mc    3.231 3.231 5.201
```
